# The orderings of Zn3Ga8Co on framework F1

Zn3Ga8Co is treated as an alloy, with no charges. This lists ways in which its elements can be arranged on one framework, each relaxed, atoms and cell together. These energies come from a learned interatomic potential, not from DFT, and are for static structures at zero pressure.

Framework F1 was taken from state S1. In its cell of 48 atoms, Zn and Ga share sites, which gives 21090682613 arrangements. With the shared sites taken as alike it has space group I422, and 32 symmetry operations map the cell on itself. 3428 distinct ones were relaxed. A lattice cluster expansion proposed most of them, by importance sampling, but every energy is the potential's own. In 2 the atoms left the framework as they relaxed.

The mean cell, in Å and degrees: a 9.012, b 9.010, c 11.690, α 112.7, β 67.3, γ 90.0
Its other atoms, in fractional coordinates:
Co 0.000 0.000 0.000
Co 0.250 0.250 0.500
Co 0.500 0.501 0.001
Co 0.750 0.749 0.499
The shared sites:
1 0.502 0.001 0.000
2 0.624 0.380 0.752
3 0.626 0.875 0.748
4 0.797 0.040 0.610
5 0.591 0.571 0.611
6 0.959 0.407 0.610
7 0.430 0.203 0.611
8 0.453 0.683 0.890
9 0.658 0.210 0.888
10 0.821 0.841 0.888
11 0.292 0.049 0.890
12 0.749 0.249 0.500
13 0.873 0.624 0.252
14 0.878 0.123 0.248
15 0.048 0.291 0.111
16 0.843 0.819 0.110
17 0.209 0.659 0.111
18 0.681 0.452 0.110
19 0.703 0.928 0.388
20 0.907 0.459 0.390
21 0.068 0.091 0.390
22 0.540 0.297 0.389
23 0.002 0.500 0.000
24 0.125 0.880 0.752
25 0.125 0.375 0.748
26 0.297 0.541 0.611
27 0.091 0.070 0.611
28 0.460 0.908 0.610
29 0.929 0.703 0.610
30 0.951 0.182 0.890
31 0.159 0.710 0.889
32 0.321 0.342 0.888
33 0.792 0.547 0.889
34 0.249 0.749 0.500
35 0.372 0.122 0.253
36 0.374 0.621 0.248
37 0.548 0.790 0.112
38 0.342 0.318 0.110
39 0.710 0.159 0.112
40 0.181 0.952 0.111
41 0.201 0.429 0.390
42 0.407 0.958 0.392
43 0.569 0.593 0.389
44 0.040 0.796 0.389

Each line gives the elements on the shared sites in that order, the space group before relaxing if it isn't P1, the number of arrangements that symmetry makes the same as this one, the relaxed volume in Å³/atom, and the energy in meV per atom above the lowest state of Zn3Ga8Co that the search found. These are the 100 lowest of the 3428, in no order.

Zn Zn Zn Ga Ga Ga Ga Ga Ga Ga Ga Zn Zn Zn Ga Ga Ga Ga Ga Ga Zn Ga Zn Zn Ga Ga Ga Ga Zn Ga Ga Ga Ga Zn Ga Zn Ga Ga Ga Ga Ga Ga Ga Ga, ×32, 16.29, +9.7
Zn Zn Zn Ga Ga Ga Ga Ga Ga Ga Ga Zn Zn Ga Zn Ga Ga Ga Ga Ga Zn Ga Zn Zn Zn Ga Ga Ga Ga Ga Ga Ga Ga Zn Zn Ga Ga Ga Ga Ga Ga Ga Ga Ga, ×32, 16.29, +9.3
Zn Ga Zn Ga Ga Ga Ga Zn Ga Ga Ga Zn Zn Ga Ga Zn Ga Ga Ga Ga Ga Ga Zn Zn Zn Ga Ga Ga Ga Ga Ga Ga Ga Zn Zn Zn Ga Ga Ga Ga Ga Ga Ga Ga, C2, ×16, 16.29, +9.0
Zn Zn Zn Ga Ga Ga Ga Ga Ga Ga Ga Zn Zn Zn Ga Ga Ga Ga Ga Ga Ga Ga Ga Zn Zn Ga Ga Ga Ga Zn Ga Ga Ga Zn Zn Zn Ga Ga Ga Ga Ga Ga Ga Ga, ×32, 16.27, +5.4
Zn Zn Zn Ga Ga Ga Ga Zn Ga Ga Ga Zn Zn Zn Ga Ga Ga Ga Ga Ga Ga Ga Zn Ga Ga Zn Ga Ga Ga Ga Ga Ga Ga Zn Zn Zn Ga Ga Ga Ga Ga Ga Ga Ga, ×32, 16.29, +9.3
Zn Zn Zn Ga Ga Ga Ga Ga Ga Ga Ga Zn Ga Zn Ga Ga Ga Ga Ga Ga Ga Ga Zn Zn Ga Zn Zn Ga Ga Ga Ga Ga Ga Zn Zn Zn Ga Ga Ga Ga Ga Ga Ga Ga, C2, ×16, 16.29, +9.7
Zn Zn Zn Ga Ga Ga Ga Ga Ga Ga Ga Zn Zn Zn Ga Ga Ga Ga Ga Ga Ga Ga Zn Zn Ga Zn Ga Ga Ga Ga Ga Ga Ga Zn Zn Zn Ga Ga Ga Ga Ga Ga Ga Ga, ×32, 16.25, +4.4
Zn Zn Zn Ga Ga Ga Ga Ga Ga Ga Ga Zn Ga Zn Ga Ga Ga Ga Ga Ga Ga Ga Zn Ga Zn Ga Ga Ga Zn Ga Ga Ga Ga Zn Zn Zn Ga Ga Ga Ga Ga Ga Ga Zn, ×32, 16.29, +9.4
Zn Zn Zn Ga Ga Ga Ga Ga Ga Ga Ga Ga Ga Zn Ga Ga Ga Ga Zn Ga Ga Zn Zn Zn Zn Ga Ga Ga Ga Ga Ga Ga Ga Zn Zn Zn Ga Ga Ga Ga Ga Ga Ga Ga, ×32, 16.30, +9.3
Zn Ga Zn Ga Zn Ga Ga Ga Ga Ga Ga Zn Ga Zn Ga Ga Ga Ga Ga Ga Ga Ga Zn Zn Zn Ga Ga Ga Ga Ga Ga Ga Ga Zn Zn Zn Ga Zn Ga Ga Ga Ga Ga Ga, ×32, 16.29, +9.4
Ga Zn Zn Ga Ga Ga Ga Ga Ga Ga Ga Zn Zn Ga Ga Ga Ga Ga Ga Ga Ga Zn Zn Zn Zn Ga Ga Ga Ga Ga Ga Ga Ga Zn Zn Zn Ga Ga Ga Zn Ga Ga Ga Ga, ×32, 16.30, +9.7
Zn Zn Zn Ga Ga Ga Ga Ga Ga Ga Ga Zn Zn Zn Ga Ga Ga Ga Ga Ga Ga Ga Zn Ga Zn Ga Ga Ga Ga Ga Ga Ga Ga Zn Zn Zn Ga Ga Ga Ga Ga Ga Zn Ga, ×32, 16.26, +5.4
Zn Zn Ga Zn Ga Ga Ga Ga Ga Ga Ga Zn Ga Zn Ga Ga Ga Ga Ga Ga Ga Ga Zn Zn Zn Ga Ga Ga Ga Ga Ga Ga Ga Zn Zn Zn Ga Ga Ga Zn Ga Ga Ga Ga, ×32, 16.29, +9.8
Zn Zn Zn Ga Ga Ga Zn Ga Ga Ga Ga Zn Ga Zn Ga Ga Ga Ga Ga Ga Ga Ga Zn Zn Ga Ga Ga Ga Ga Ga Zn Ga Ga Zn Zn Zn Ga Ga Ga Ga Ga Ga Ga Ga, ×32, 16.29, +9.5
Zn Ga Zn Ga Ga Ga Ga Ga Ga Ga Ga Zn Ga Zn Ga Ga Ga Ga Ga Zn Ga Ga Zn Zn Zn Ga Ga Ga Ga Ga Zn Ga Ga Zn Zn Zn Ga Ga Ga Ga Ga Ga Ga Ga, ×32, 16.29, +9.4
Zn Zn Ga Zn Ga Ga Ga Ga Ga Ga Ga Zn Zn Ga Ga Ga Ga Ga Ga Ga Ga Ga Zn Zn Zn Zn Ga Ga Ga Ga Ga Ga Ga Zn Zn Zn Ga Ga Ga Ga Ga Ga Ga Ga, ×32, 16.29, +9.4
Zn Zn Zn Ga Ga Ga Ga Zn Ga Ga Ga Zn Zn Zn Ga Ga Ga Ga Ga Ga Ga Ga Ga Zn Zn Ga Ga Ga Ga Ga Ga Ga Ga Zn Zn Zn Ga Ga Ga Ga Ga Ga Ga Ga, ×32, 16.28, +5.8
Zn Zn Ga Ga Ga Ga Ga Ga Ga Ga Ga Zn Zn Zn Ga Ga Ga Ga Ga Ga Ga Ga Zn Zn Zn Ga Ga Zn Ga Ga Ga Ga Ga Zn Zn Ga Ga Zn Ga Ga Ga Ga Ga Ga, ×32, 16.29, +8.6
Zn Zn Zn Ga Ga Ga Ga Ga Ga Ga Ga Zn Zn Zn Ga Ga Ga Ga Ga Ga Ga Ga Zn Zn Ga Zn Ga Ga Ga Ga Ga Ga Ga Zn Ga Zn Ga Ga Zn Ga Ga Ga Ga Ga, ×32, 16.29, +9.4
Zn Zn Zn Ga Ga Ga Ga Ga Ga Ga Ga Zn Zn Ga Ga Ga Zn Ga Ga Ga Zn Ga Zn Zn Zn Ga Ga Ga Ga Ga Ga Ga Ga Zn Zn Ga Ga Ga Ga Ga Ga Ga Ga Ga, ×32, 16.29, +9.1
Zn Zn Zn Ga Ga Ga Ga Ga Ga Zn Ga Zn Ga Zn Ga Ga Ga Ga Ga Ga Ga Ga Zn Ga Zn Ga Ga Ga Ga Ga Ga Ga Ga Zn Zn Zn Ga Ga Ga Zn Ga Ga Ga Ga, ×32, 16.29, +9.4
Zn Zn Zn Zn Ga Ga Ga Ga Ga Ga Ga Zn Zn Ga Ga Ga Ga Ga Ga Ga Ga Ga Zn Ga Zn Ga Ga Ga Ga Ga Zn Ga Ga Zn Zn Zn Ga Ga Ga Ga Ga Ga Ga Ga, ×32, 16.29, +9.8
Zn Zn Zn Ga Ga Ga Ga Ga Ga Ga Ga Zn Ga Ga Ga Zn Ga Ga Ga Ga Ga Ga Zn Zn Zn Ga Ga Ga Ga Ga Ga Ga Ga Zn Zn Zn Ga Ga Ga Ga Ga Ga Ga Zn, ×32, 16.28, +8.7
Zn Ga Zn Ga Ga Ga Ga Ga Ga Ga Ga Zn Zn Zn Ga Ga Ga Ga Ga Ga Ga Ga Zn Zn Zn Ga Ga Ga Zn Ga Ga Ga Ga Zn Zn Zn Ga Ga Ga Ga Ga Ga Ga Ga, ×32, 16.26, +5.3
Zn Zn Ga Ga Ga Ga Ga Ga Ga Ga Ga Zn Zn Ga Ga Ga Ga Ga Zn Ga Ga Ga Zn Zn Zn Ga Ga Ga Ga Ga Ga Ga Ga Zn Zn Zn Ga Zn Ga Ga Ga Ga Ga Ga, ×32, 16.29, +9.8
Zn Ga Zn Ga Ga Ga Ga Ga Ga Ga Ga Zn Zn Zn Ga Ga Ga Ga Ga Ga Ga Zn Zn Zn Zn Ga Ga Ga Ga Ga Ga Zn Ga Zn Ga Zn Ga Ga Ga Ga Ga Ga Ga Ga, ×32, 16.29, +8.5
Zn Zn Ga Ga Ga Ga Ga Ga Ga Ga Ga Zn Zn Zn Ga Zn Ga Ga Ga Ga Ga Ga Zn Ga Zn Ga Ga Ga Zn Ga Ga Ga Ga Zn Zn Zn Ga Ga Ga Ga Ga Ga Ga Ga, ×32, 16.29, +9.4
Zn Zn Zn Ga Ga Ga Zn Ga Ga Ga Ga Zn Zn Zn Ga Ga Ga Ga Ga Ga Ga Ga Zn Ga Ga Ga Ga Zn Ga Ga Ga Ga Ga Zn Zn Zn Ga Ga Ga Ga Ga Ga Ga Ga, ×32, 16.29, +9.7
Ga Zn Zn Ga Ga Ga Ga Ga Ga Ga Ga Zn Ga Zn Ga Ga Ga Ga Zn Ga Ga Ga Zn Zn Zn Ga Ga Ga Ga Ga Ga Ga Ga Zn Zn Zn Zn Ga Ga Ga Ga Ga Ga Ga, ×32, 16.31, +9.5
Zn Zn Ga Ga Ga Ga Ga Ga Ga Ga Ga Zn Zn Zn Ga Ga Ga Ga Zn Ga Ga Ga Zn Zn Ga Zn Ga Ga Ga Ga Ga Ga Ga Zn Zn Zn Ga Ga Ga Ga Ga Ga Ga Ga, ×32, 16.29, +9.6
Zn Ga Zn Ga Ga Ga Ga Ga Ga Ga Ga Zn Ga Zn Ga Ga Ga Ga Ga Ga Ga Ga Zn Zn Zn Zn Ga Ga Ga Ga Ga Ga Zn Zn Zn Zn Ga Ga Ga Ga Ga Ga Ga Ga, ×32, 16.29, +9.3
Zn Zn Zn Ga Zn Ga Ga Ga Ga Ga Ga Zn Zn Ga Ga Ga Ga Ga Ga Ga Ga Ga Zn Zn Ga Ga Ga Ga Ga Ga Ga Ga Ga Zn Zn Zn Ga Ga Ga Zn Ga Ga Ga Ga, ×32, 16.29, +9.4
Zn Ga Zn Ga Ga Ga Zn Ga Ga Ga Ga Zn Zn Ga Zn Ga Ga Ga Ga Ga Ga Ga Zn Zn Zn Ga Ga Ga Ga Ga Ga Ga Ga Zn Zn Zn Ga Ga Ga Ga Ga Ga Ga Ga, ×32, 16.29, +9.5
Zn Zn Zn Ga Ga Ga Ga Ga Ga Ga Ga Zn Zn Zn Ga Ga Ga Ga Ga Ga Ga Ga Zn Zn Ga Ga Ga Ga Ga Ga Ga Ga Zn Zn Zn Zn Ga Ga Ga Ga Ga Ga Ga Ga, ×32, 16.26, +4.9
Zn Zn Zn Ga Ga Ga Zn Ga Ga Ga Ga Zn Ga Zn Ga Ga Ga Ga Zn Ga Ga Ga Zn Zn Ga Ga Ga Ga Ga Ga Ga Ga Ga Zn Zn Zn Ga Ga Ga Ga Ga Ga Ga Ga, C2, ×16, 16.28, +9.0
Zn Ga Zn Ga Ga Ga Ga Ga Ga Ga Ga Zn Zn Zn Ga Ga Ga Ga Ga Ga Ga Ga Zn Ga Zn Ga Ga Ga Ga Zn Zn Ga Ga Zn Zn Zn Ga Ga Ga Ga Ga Ga Ga Ga, C2, ×16, 16.29, +9.5
Zn Zn Ga Ga Zn Ga Ga Ga Ga Ga Ga Zn Ga Zn Zn Ga Ga Ga Ga Ga Ga Ga Zn Zn Zn Ga Ga Ga Ga Ga Ga Ga Ga Zn Zn Zn Ga Ga Ga Ga Ga Ga Ga Ga, ×32, 16.29, +9.3
Zn Zn Ga Ga Ga Ga Ga Zn Ga Ga Ga Zn Zn Zn Ga Ga Ga Ga Ga Ga Ga Ga Zn Zn Ga Ga Ga Zn Ga Ga Ga Ga Ga Zn Zn Zn Ga Ga Ga Ga Ga Ga Ga Ga, ×32, 16.29, +9.2
Zn Zn Ga Ga Zn Ga Ga Ga Ga Ga Zn Zn Zn Zn Ga Ga Ga Ga Ga Ga Ga Ga Zn Zn Zn Ga Ga Ga Ga Ga Ga Ga Ga Zn Ga Zn Ga Ga Ga Ga Ga Ga Ga Ga, ×32, 16.29, +9.6
Zn Zn Ga Ga Ga Ga Ga Ga Ga Ga Ga Zn Zn Zn Zn Ga Ga Ga Ga Ga Ga Ga Zn Zn Zn Ga Ga Ga Ga Ga Ga Ga Ga Zn Ga Zn Ga Ga Ga Ga Zn Ga Ga Ga, ×32, 16.29, +9.7
Zn Ga Zn Ga Zn Ga Ga Ga Ga Ga Ga Zn Zn Zn Ga Ga Ga Ga Ga Ga Ga Ga Zn Ga Zn Ga Ga Ga Ga Zn Ga Ga Ga Zn Zn Zn Ga Ga Ga Ga Ga Ga Ga Ga, ×32, 16.29, +9.3
Zn Zn Zn Ga Ga Ga Ga Ga Ga Ga Ga Zn Zn Ga Ga Ga Ga Ga Zn Ga Ga Ga Zn Zn Zn Ga Ga Ga Ga Ga Ga Ga Ga Zn Ga Zn Ga Ga Zn Ga Ga Ga Ga Ga, ×32, 16.29, +9.1
Ga Zn Zn Ga Ga Ga Ga Ga Ga Ga Ga Zn Zn Zn Ga Ga Ga Ga Zn Ga Ga Ga Zn Zn Zn Ga Ga Ga Ga Ga Ga Ga Ga Zn Zn Zn Ga Ga Ga Ga Ga Ga Ga Ga, ×32, 16.27, +5.9
Zn Zn Zn Ga Ga Ga Ga Ga Ga Ga Ga Zn Zn Ga Ga Ga Ga Ga Ga Ga Ga Ga Zn Zn Zn Ga Ga Ga Ga Ga Ga Zn Ga Zn Zn Zn Ga Ga Ga Ga Ga Ga Ga Ga, ×32, 16.26, +5.3
Zn Zn Zn Ga Ga Ga Ga Ga Ga Ga Ga Zn Ga Zn Ga Ga Ga Ga Ga Ga Ga Ga Zn Ga Zn Ga Ga Ga Ga Zn Ga Ga Ga Zn Zn Zn Ga Ga Ga Ga Ga Zn Ga Ga, ×32, 16.29, +9.6
Zn Ga Zn Ga Ga Zn Ga Ga Ga Ga Ga Zn Zn Zn Ga Ga Ga Ga Ga Ga Ga Ga Zn Zn Zn Ga Ga Ga Ga Ga Ga Ga Ga Zn Ga Zn Ga Ga Ga Zn Ga Ga Ga Ga, ×32, 16.29, +9.3
Zn Zn Zn Ga Ga Ga Ga Ga Ga Ga Ga Zn Zn Zn Ga Ga Ga Ga Ga Ga Ga Ga Ga Zn Zn Ga Ga Ga Ga Zn Ga Ga Zn Zn Ga Zn Ga Ga Ga Ga Ga Ga Ga Ga, ×32, 16.31, +9.9
Zn Zn Ga Ga Ga Ga Ga Ga Ga Ga Ga Zn Zn Zn Ga Zn Ga Ga Ga Ga Ga Ga Zn Ga Zn Ga Ga Zn Ga Ga Ga Ga Ga Zn Zn Zn Ga Ga Ga Ga Ga Ga Ga Ga, ×32, 16.29, +9.5
Zn Zn Ga Ga Ga Ga Ga Ga Ga Ga Ga Zn Zn Zn Ga Ga Ga Ga Ga Ga Ga Zn Zn Zn Ga Ga Ga Zn Ga Ga Ga Ga Ga Zn Zn Zn Ga Ga Ga Ga Ga Ga Ga Ga, ×32, 16.29, +9.5
Zn Ga Ga Ga Ga Ga Ga Zn Ga Ga Ga Zn Zn Zn Ga Ga Ga Ga Ga Ga Ga Ga Zn Zn Zn Ga Ga Ga Ga Zn Ga Ga Ga Zn Zn Zn Ga Ga Ga Ga Ga Ga Ga Ga, ×32, 16.29, +9.6
Zn Zn Ga Ga Ga Ga Ga Ga Ga Ga Ga Zn Zn Zn Ga Ga Ga Zn Ga Ga Ga Ga Zn Zn Zn Ga Ga Ga Ga Ga Ga Ga Ga Zn Ga Zn Ga Ga Ga Ga Ga Zn Ga Ga, ×32, 16.29, +9.8
Zn Zn Zn Ga Ga Ga Ga Ga Zn Ga Zn Zn Zn Ga Ga Ga Ga Ga Ga Ga Ga Ga Zn Ga Zn Ga Ga Ga Ga Ga Ga Ga Ga Zn Zn Zn Ga Ga Ga Ga Ga Ga Ga Ga, ×32, 16.29, +9.6
Zn Zn Zn Ga Ga Ga Ga Ga Ga Ga Ga Zn Ga Zn Ga Zn Ga Ga Ga Ga Ga Ga Zn Zn Ga Zn Ga Ga Ga Ga Ga Ga Ga Zn Zn Zn Ga Ga Ga Ga Ga Ga Ga Ga, ×32, 16.29, +9.6
Zn Zn Zn Ga Ga Ga Ga Ga Ga Ga Ga Zn Zn Ga Ga Ga Zn Ga Ga Ga Ga Ga Zn Zn Zn Ga Ga Ga Ga Ga Ga Ga Ga Zn Zn Ga Ga Ga Ga Zn Ga Ga Ga Ga, C2, ×16, 16.29, +9.0
Zn Zn Zn Ga Ga Ga Ga Ga Ga Ga Zn Zn Ga Zn Ga Zn Ga Ga Ga Ga Ga Ga Zn Ga Zn Ga Ga Ga Ga Ga Ga Ga Ga Zn Zn Zn Ga Ga Ga Ga Ga Ga Ga Ga, ×32, 16.29, +9.2
Zn Ga Zn Ga Ga Ga Ga Ga Ga Ga Zn Zn Zn Zn Ga Ga Ga Ga Ga Ga Ga Ga Zn Ga Zn Ga Ga Ga Ga Ga Ga Ga Ga Zn Zn Zn Ga Ga Zn Ga Ga Ga Ga Ga, ×32, 16.29, +9.7
Zn Zn Ga Zn Ga Ga Zn Ga Ga Ga Ga Zn Ga Zn Ga Ga Ga Ga Ga Ga Ga Ga Zn Zn Zn Ga Ga Ga Ga Ga Ga Ga Ga Zn Zn Zn Ga Ga Ga Ga Ga Ga Ga Ga, ×32, 16.29, +9.6
Zn Zn Zn Ga Ga Ga Ga Ga Ga Ga Ga Zn Ga Zn Ga Ga Ga Ga Ga Zn Zn Ga Zn Zn Zn Ga Ga Ga Ga Ga Ga Ga Ga Zn Ga Zn Ga Ga Ga Ga Ga Ga Ga Ga, ×32, 16.29, +8.7
Zn Zn Zn Ga Ga Ga Ga Ga Ga Ga Ga Zn Zn Zn Ga Ga Ga Ga Ga Ga Zn Ga Zn Ga Zn Ga Ga Ga Ga Ga Ga Ga Ga Zn Ga Zn Ga Ga Zn Ga Ga Ga Ga Ga, ×32, 16.29, +9.0
Zn Ga Zn Ga Ga Ga Ga Ga Ga Ga Ga Zn Ga Zn Ga Ga Ga Zn Zn Ga Ga Ga Zn Zn Zn Ga Ga Ga Ga Ga Ga Ga Ga Zn Zn Zn Ga Ga Ga Ga Ga Ga Ga Ga, ×32, 16.29, +8.9
Zn Zn Ga Ga Ga Ga Ga Ga Ga Ga Ga Zn Ga Zn Ga Ga Ga Ga Ga Zn Ga Ga Zn Zn Zn Ga Ga Ga Ga Ga Ga Ga Ga Zn Zn Zn Ga Ga Zn Ga Ga Ga Ga Ga, ×32, 16.29, +9.8
Zn Ga Zn Ga Ga Ga Ga Ga Zn Ga Ga Zn Zn Zn Ga Ga Zn Ga Ga Ga Ga Ga Zn Zn Zn Ga Ga Ga Ga Ga Ga Ga Ga Zn Ga Zn Ga Ga Ga Ga Ga Ga Ga Ga, ×32, 16.29, +9.7
Zn Zn Zn Ga Ga Ga Ga Ga Ga Ga Ga Zn Zn Ga Ga Zn Ga Ga Ga Ga Zn Ga Zn Zn Zn Ga Ga Ga Ga Ga Ga Ga Ga Zn Ga Zn Ga Ga Ga Ga Ga Ga Ga Ga, ×32, 16.28, +8.6
Zn Zn Zn Ga Zn Ga Ga Ga Ga Ga Ga Zn Zn Ga Zn Ga Ga Ga Ga Ga Ga Ga Zn Ga Zn Ga Ga Ga Ga Ga Ga Ga Ga Zn Zn Zn Ga Ga Ga Ga Ga Ga Ga Ga, ×32, 16.29, +9.8
Zn Zn Zn Ga Ga Ga Ga Ga Ga Ga Ga Zn Zn Zn Ga Ga Ga Ga Ga Ga Ga Ga Zn Zn Zn Ga Ga Ga Ga Ga Ga Ga Ga Zn Zn Zn Ga Ga Ga Ga Ga Ga Ga Ga, I422, ×1, 16.22, 0.0
Zn Zn Zn Ga Ga Ga Ga Ga Ga Zn Ga Zn Zn Zn Ga Ga Ga Ga Ga Ga Ga Ga Zn Ga Zn Ga Ga Ga Ga Zn Ga Ga Ga Zn Ga Zn Ga Ga Ga Ga Ga Ga Ga Ga, ×32, 16.29, +8.5
Zn Zn Zn Ga Ga Ga Ga Ga Ga Ga Ga Ga Zn Zn Zn Ga Ga Ga Ga Ga Ga Ga Zn Zn Zn Ga Ga Ga Ga Ga Ga Ga Ga Zn Zn Zn Ga Ga Ga Ga Ga Ga Ga Ga, ×32, 16.28, +5.8
Zn Zn Ga Zn Ga Zn Ga Ga Ga Ga Ga Zn Zn Ga Ga Ga Ga Ga Ga Ga Ga Ga Zn Zn Zn Ga Ga Ga Ga Ga Ga Ga Ga Zn Zn Zn Ga Ga Ga Ga Ga Ga Ga Ga, ×32, 16.29, +9.4
Zn Zn Ga Zn Ga Ga Ga Ga Ga Ga Ga Zn Zn Zn Ga Ga Ga Ga Ga Ga Ga Ga Zn Zn Zn Ga Ga Zn Ga Ga Ga Ga Ga Ga Zn Zn Ga Ga Ga Ga Ga Ga Ga Ga, ×32, 16.30, +9.0
Zn Zn Zn Ga Ga Ga Ga Ga Ga Ga Zn Ga Zn Zn Ga Ga Ga Ga Ga Ga Zn Ga Zn Ga Zn Ga Ga Ga Ga Ga Ga Ga Ga Zn Zn Zn Ga Ga Ga Ga Ga Ga Ga Ga, ×32, 16.30, +9.7
Zn Zn Zn Ga Ga Ga Ga Ga Ga Ga Ga Zn Zn Ga Ga Zn Ga Ga Zn Ga Ga Ga Zn Ga Zn Ga Ga Ga Ga Ga Ga Ga Ga Zn Zn Zn Ga Ga Ga Ga Ga Ga Ga Ga, ×32, 16.29, +9.7
Zn Ga Zn Ga Ga Ga Ga Ga Ga Ga Zn Zn Zn Zn Ga Ga Ga Zn Ga Ga Ga Ga Zn Zn Zn Ga Ga Ga Ga Ga Ga Ga Ga Zn Zn Ga Ga Ga Ga Ga Ga Ga Ga Ga, ×32, 16.29, +9.8
Zn Zn Zn Zn Ga Ga Ga Ga Ga Ga Ga Zn Ga Zn Ga Ga Ga Ga Ga Ga Ga Ga Zn Zn Zn Ga Ga Ga Ga Ga Ga Ga Ga Zn Zn Zn Ga Ga Ga Ga Ga Ga Ga Ga, ×32, 16.26, +5.1
Zn Zn Zn Ga Ga Ga Ga Ga Ga Zn Ga Zn Zn Ga Ga Ga Ga Ga Ga Ga Ga Ga Zn Ga Zn Ga Ga Ga Ga Ga Ga Ga Ga Zn Zn Zn Ga Ga Ga Zn Ga Ga Ga Ga, C2, ×16, 16.29, +9.0
Zn Zn Zn Ga Ga Ga Ga Ga Ga Ga Ga Zn Ga Ga Zn Ga Ga Ga Ga Zn Ga Ga Zn Zn Zn Ga Ga Ga Ga Ga Ga Ga Ga Zn Zn Zn Ga Ga Ga Ga Ga Ga Ga Ga, C2, ×16, 16.28, +8.5
Zn Ga Zn Ga Ga Ga Ga Ga Ga Ga Ga Zn Ga Zn Ga Ga Ga Ga Ga Ga Ga Ga Zn Zn Zn Ga Ga Ga Ga Ga Ga Ga Ga Zn Zn Zn Ga Ga Zn Ga Ga Ga Zn Ga, ×32, 16.29, +9.1
Zn Ga Zn Ga Ga Ga Ga Ga Zn Ga Ga Zn Zn Zn Ga Ga Ga Ga Ga Ga Ga Ga Zn Zn Ga Ga Ga Ga Ga Ga Ga Zn Ga Zn Zn Zn Ga Ga Ga Ga Ga Ga Ga Ga, ×32, 16.29, +8.7
Zn Zn Ga Ga Ga Ga Ga Ga Ga Ga Ga Zn Zn Zn Ga Ga Zn Ga Ga Ga Ga Ga Zn Zn Zn Ga Ga Ga Ga Ga Ga Zn Ga Zn Zn Ga Ga Ga Ga Ga Ga Ga Ga Ga, ×32, 16.29, +9.6
Zn Zn Ga Ga Ga Ga Ga Ga Ga Ga Ga Zn Ga Zn Ga Ga Ga Ga Ga Zn Ga Ga Zn Zn Zn Ga Ga Ga Ga Ga Zn Ga Ga Zn Zn Zn Ga Ga Ga Ga Ga Ga Ga Ga, ×32, 16.29, +9.7
Zn Zn Ga Ga Ga Ga Ga Ga Ga Ga Ga Zn Zn Zn Ga Ga Ga Ga Ga Ga Zn Ga Zn Zn Zn Ga Ga Ga Ga Ga Ga Ga Ga Zn Ga Zn Ga Ga Ga Ga Zn Ga Ga Ga, ×32, 16.29, +9.0
Zn Zn Zn Ga Ga Ga Ga Ga Ga Ga Zn Zn Ga Zn Zn Ga Ga Ga Ga Ga Ga Ga Zn Ga Zn Ga Ga Ga Ga Ga Ga Ga Ga Zn Zn Zn Ga Ga Ga Ga Ga Ga Ga Ga, ×32, 16.29, +9.3
Zn Zn Ga Ga Ga Ga Ga Zn Ga Ga Ga Zn Zn Zn Ga Ga Ga Ga Ga Ga Ga Ga Zn Zn Zn Ga Ga Ga Ga Ga Ga Ga Ga Zn Ga Zn Ga Ga Ga Ga Zn Ga Ga Ga, ×32, 16.29, +9.4
Zn Zn Zn Ga Ga Ga Ga Ga Ga Ga Ga Zn Zn Zn Ga Ga Ga Ga Zn Ga Ga Ga Zn Ga Zn Ga Ga Ga Ga Ga Ga Ga Ga Zn Zn Zn Ga Ga Ga Ga Ga Ga Ga Ga, ×32, 16.26, +5.3
Zn Zn Ga Zn Ga Ga Ga Ga Ga Ga Ga Zn Zn Zn Ga Ga Ga Ga Ga Ga Ga Ga Zn Ga Zn Ga Ga Ga Zn Ga Ga Ga Ga Zn Zn Zn Ga Ga Ga Ga Ga Ga Ga Ga, ×32, 16.29, +8.7
Zn Ga Zn Ga Ga Zn Ga Ga Ga Ga Ga Zn Zn Zn Ga Ga Ga Ga Ga Ga Ga Zn Zn Zn Zn Ga Ga Ga Ga Ga Ga Ga Ga Zn Ga Zn Ga Ga Ga Ga Ga Ga Ga Ga, ×32, 16.29, +9.2
Zn Zn Zn Ga Ga Ga Ga Ga Ga Ga Ga Zn Zn Zn Ga Ga Ga Ga Zn Ga Ga Ga Zn Zn Ga Zn Ga Ga Ga Ga Ga Ga Ga Zn Zn Ga Ga Ga Ga Ga Ga Ga Ga Ga, ×32, 16.29, +9.6
Zn Zn Zn Ga Ga Ga Ga Ga Ga Ga Ga Zn Zn Zn Ga Ga Ga Ga Ga Ga Ga Ga Zn Ga Zn Ga Ga Ga Ga Ga Ga Zn Ga Zn Zn Zn Ga Ga Ga Ga Ga Ga Ga Ga, ×32, 16.26, +5.3
Zn Zn Zn Ga Ga Ga Ga Ga Ga Ga Ga Zn Zn Zn Ga Ga Ga Ga Ga Ga Ga Ga Zn Zn Zn Ga Ga Ga Ga Ga Ga Ga Ga Zn Ga Ga Ga Ga Ga Ga Zn Zn Ga Ga, C2, ×16, 16.28, +8.9
Zn Ga Zn Ga Ga Ga Ga Ga Ga Ga Zn Zn Zn Zn Ga Ga Ga Ga Ga Ga Ga Ga Zn Ga Zn Ga Ga Ga Ga Ga Ga Ga Ga Zn Zn Zn Ga Ga Ga Ga Zn Ga Ga Ga, ×32, 16.29, +9.7
Zn Zn Zn Ga Ga Ga Ga Ga Ga Ga Ga Zn Zn Ga Ga Ga Ga Zn Ga Ga Ga Ga Zn Zn Zn Ga Ga Ga Ga Ga Ga Ga Ga Zn Zn Ga Ga Ga Ga Zn Ga Ga Ga Ga, ×16, 16.28, +8.8
Zn Zn Zn Ga Ga Ga Ga Ga Ga Ga Ga Zn Zn Ga Ga Ga Ga Ga Ga Ga Ga Ga Zn Zn Ga Ga Ga Ga Ga Ga Ga Ga Zn Zn Zn Zn Ga Ga Ga Ga Zn Ga Ga Ga, ×32, 16.30, +9.8
Zn Zn Ga Ga Ga Ga Ga Zn Ga Ga Ga Zn Zn Ga Ga Zn Ga Ga Ga Ga Ga Ga Zn Zn Zn Ga Ga Ga Ga Ga Ga Ga Ga Zn Zn Zn Ga Ga Ga Ga Ga Ga Ga Ga, ×32, 16.29, +8.9
Zn Zn Zn Ga Ga Ga Ga Ga Ga Ga Ga Zn Zn Zn Ga Ga Ga Ga Ga Ga Ga Ga Zn Zn Ga Ga Zn Ga Ga Ga Ga Ga Ga Ga Zn Zn Ga Ga Ga Ga Ga Ga Zn Ga, ×32, 16.30, +9.6
Zn Ga Zn Ga Ga Ga Ga Zn Ga Ga Ga Zn Zn Ga Ga Ga Ga Ga Ga Ga Ga Zn Zn Zn Zn Ga Ga Ga Ga Ga Ga Ga Ga Zn Zn Zn Ga Ga Ga Ga Ga Ga Ga Ga, ×32, 16.29, +9.6
Zn Zn Ga Ga Ga Ga Ga Ga Ga Ga Ga Zn Zn Zn Ga Ga Ga Ga Ga Ga Ga Ga Zn Ga Zn Zn Ga Ga Ga Zn Ga Ga Ga Zn Zn Zn Ga Ga Ga Ga Ga Ga Ga Ga, ×32, 16.29, +9.7
Zn Zn Ga Ga Ga Ga Zn Ga Ga Ga Ga Zn Zn Zn Ga Ga Ga Zn Ga Ga Ga Ga Zn Zn Zn Ga Ga Ga Ga Ga Ga Ga Ga Zn Zn Ga Ga Ga Ga Ga Ga Ga Ga Ga, ×32, 16.29, +9.2
Zn Zn Ga Ga Ga Ga Ga Ga Ga Ga Ga Zn Zn Zn Ga Ga Ga Ga Ga Ga Ga Ga Zn Zn Zn Ga Ga Ga Zn Ga Ga Ga Zn Ga Zn Zn Ga Ga Ga Ga Ga Ga Ga Ga, ×32, 16.30, +9.8
Zn Ga Zn Ga Ga Ga Ga Ga Ga Ga Ga Zn Ga Zn Ga Ga Ga Ga Ga Ga Ga Ga Zn Zn Zn Ga Ga Ga Ga Ga Ga Ga Zn Zn Zn Zn Ga Ga Ga Ga Ga Ga Ga Zn, ×32, 16.29, +8.4
Zn Zn Zn Ga Ga Zn Ga Ga Ga Ga Ga Zn Zn Zn Ga Ga Ga Ga Ga Ga Ga Ga Zn Zn Ga Ga Ga Ga Ga Ga Zn Ga Ga Zn Ga Zn Ga Ga Ga Ga Ga Ga Ga Ga, ×32, 16.29, +9.3
Zn Zn Zn Ga Ga Zn Ga Ga Ga Ga Ga Zn Zn Zn Ga Zn Ga Ga Ga Ga Ga Ga Zn Zn Ga Ga Ga Ga Ga Ga Ga Ga Ga Zn Zn Ga Ga Ga Ga Ga Ga Ga Ga Ga, ×32, 16.29, +9.4

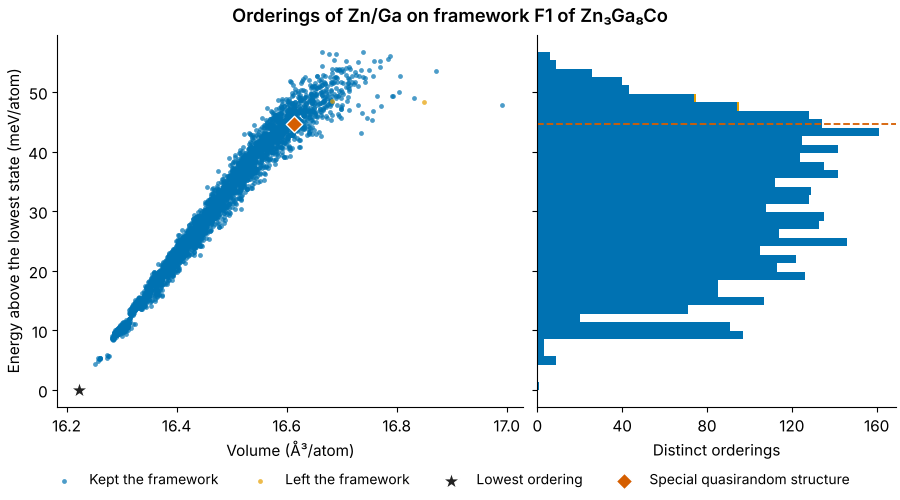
A sample of 3,428 orderings of Zn/Ga in the 48-atom cell of framework F1, weighted towards low energies, lies from 0.0 to +56.8 meV/atom once relaxed. The special quasirandom structure lies at +44.7. In 2 the atoms left the framework.
